# Inelastic neutron scattering: MnSnOF6, polymorph S1

The nominal charges in MnSnOF6 are Mn +4, Sn +4, O -2 and F -1.

The phonons here are calculated in the learned interatomic potential that was used for the structure search.

A neutron that creates a phonon loses that phonon's energy, so the scattering at each momentum transfer Q maps the spectrum. For one mode of angular frequency ω and eigenvector e, the strength is |Σ b·exp(−Q·U·Q/2)·(Q·e)/√m|²·(n + 1)·ħ/(2ω). Σ runs over the primitive cell's N atoms, b is the natural element's coherent scattering length in pymatgen's table, U the atom's mean square displacement, m its mass and n the mode's occupation. The dynamical matrix is taken at Q with the atoms' positions in its phases, so e already holds the phase factor through which the atoms interfere. S(Q, E) is the sum of the strengths in an energy bin, averaged over the directions of Q, and divided by N and by the bin's width. Modes under 0.1 THz are left out.

## Polymorph S1

The phonons are the learned potential's, from a supercell of 2844 atoms. In each of 40 shells of Q, 0.25 1/Å thick, 100 vectors were drawn at random. The table gives S(Q, E) in thousandths of fm² per meV and atom, averaged over ranges of Q in 1/Å. Empty rows are skipped. Below the optical modes the scattering comes from few of the vectors, and is the least sure. Warming fills the low modes, but its thermal factor also weakens every one-phonon line, so the warm spectrum can lie under the cold one at high energies.

| Energy (meV) | 20 K, Q 0 to 2 | 20 K, Q 2 to 4 | 20 K, Q 4 to 6 | 20 K, Q 6 to 8 | 20 K, Q 8 to 10 | 300 K, Q 2 to 10 |
| --- | --- | --- | --- | --- | --- | --- |
| 0.0 to 2.6 | 1.0 | 40.5 | 126.7 | 113.2 | 323.0 | 329.7 |
| 2.6 to 5.2 | 13.5 | 80.0 | 296.5 | 456.9 | 456.7 | 304.0 |
| 5.2 to 7.8 | 3.3 | 63.7 | 157.3 | 266.6 | 323.8 | 249.6 |
| 7.8 to 10.4 | 4.9 | 65.4 | 163.6 | 276.1 | 344.6 | 190.9 |
| 10.4 to 13.0 | 4.1 | 43.8 | 95.1 | 170.5 | 212.7 | 101.3 |
| 13.0 to 15.6 | 4.9 | 39.7 | 87.6 | 146.7 | 189.2 | 75.6 |
| 15.6 to 18.2 | 4.4 | 30.7 | 67.0 | 108.1 | 135.2 | 41.7 |
| 18.2 to 20.8 | 6.2 | 48.4 | 124.5 | 191.0 | 239.7 | 59.4 |
| 20.8 to 23.4 | 4.6 | 30.3 | 81.0 | 126.3 | 157.6 | 41.7 |
| 23.4 to 26.0 | 3.4 | 15.0 | 36.3 | 63.8 | 85.5 | 25.7 |
| 26.0 to 28.6 | 5.0 | 22.4 | 51.6 | 87.7 | 112.5 | 25.4 |
| 28.6 to 31.2 | 4.7 | 17.5 | 43.8 | 73.7 | 99.1 | 23.9 |
| 31.2 to 33.8 | 1.4 | 8.3 | 17.3 | 29.8 | 42.4 | 12.1 |
| 33.8 to 36.3 | 1.2 | 6.8 | 14.8 | 27.0 | 39.3 | 11.0 |
| 36.3 to 38.9 | 0.7 | 6.1 | 12.2 | 24.2 | 33.2 | 10.7 |
| 38.9 to 41.5 | 0.2 | 1.9 | 3.4 | 7.2 | 11.1 | 3.4 |
| 44.1 to 46.7 | 0.3 | 2.2 | 5.2 | 9.6 | 14.3 | 4.8 |
| 46.7 to 49.3 | 0.4 | 2.0 | 5.0 | 9.4 | 14.0 | 4.7 |
| 49.3 to 51.9 | 0.0 | 0.1 | 0.0 | 0.2 | 0.1 | 0.1 |
| 59.7 to 62.3 | 0.2 | 5.6 | 16.0 | 25.0 | 36.0 | 10.0 |
| 62.3 to 64.9 | 0.3 | 5.1 | 13.7 | 26.0 | 31.9 | 8.1 |
| 64.9 to 67.5 | 0.2 | 2.4 | 5.3 | 9.0 | 14.0 | 3.2 |
| 67.5 to 70.1 | 0.1 | 0.5 | 0.9 | 2.5 | 3.2 | 0.7 |
| 70.1 to 72.7 | 1.1 | 7.6 | 20.3 | 31.1 | 48.3 | 11.7 |
| 72.7 to 75.3 | 0.7 | 3.3 | 8.9 | 14.2 | 21.3 | 5.4 |
| 75.3 to 77.9 | 0.4 | 1.6 | 4.5 | 7.3 | 11.9 | 2.8 |
| 77.9 to 80.5 | 1.2 | 4.2 | 10.5 | 16.5 | 26.3 | 6.3 |
| 80.5 to 83.1 | 1.4 | 4.2 | 10.2 | 17.4 | 25.8 | 5.3 |
| 197.3 to 199.9 | 0.1 | 2.0 | 2.6 | 3.0 | 4.3 | 0.3 |

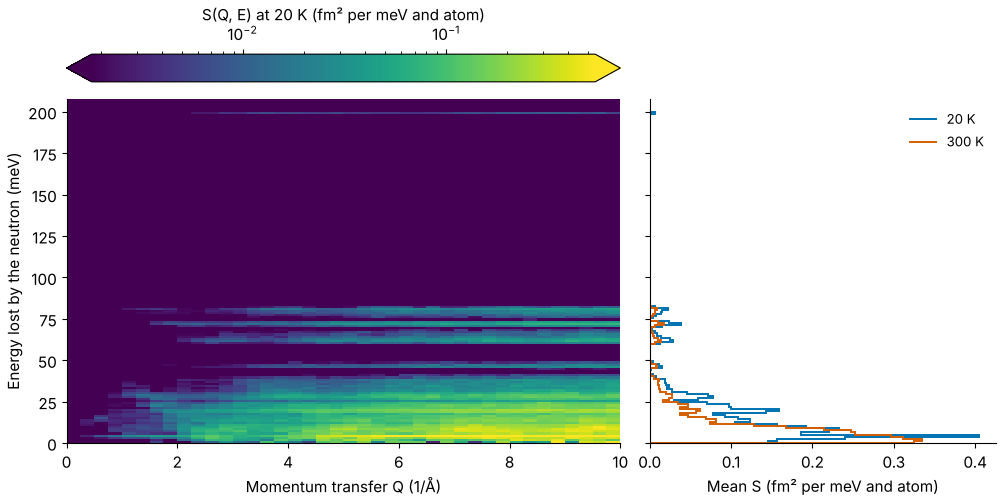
The coherent one-phonon scattering by a powder of S1 at 20 K (left, on a logarithmic scale), and its mean over Q from 2 to 10 1/Å at two temperatures (right). The speckle comes from sampling 100 vectors in each shell of Q.

These are the peaks of the mean spectrum at 20 K. A peak is a bin, 1.30 meV wide, that stands over three combined standard errors above the dip between it and any higher one. The search starts after the first bin that lies wholly above 0.1 THz, and at most the ten highest are listed.

| Energy (meV) | THz | S (fm² per meV and atom) | Standard error of S over ten batches of directions |
| --- | --- | --- | --- |
| 4.5 | 1.10 | 0.4051 | ±0.0105 |
| 8.4 | 2.04 | 0.2327 | ±0.0053 |
| 13.6 | 3.30 | 0.1236 | ±0.0017 |
| 20.1 | 4.87 | 0.1588 | ±0.0033 |
| 27.9 | 6.75 | 0.0782 | ±0.0014 |
| 46.1 | 11.14 | 0.0145 | ±0.0004 |
| 61.7 | 14.91 | 0.0292 | ±0.0009 |
| 72.0 | 17.42 | 0.0389 | ±0.0004 |
| 81.1 | 19.62 | 0.0229 | ±0.0003 |
| 199.3 | 48.18 | 0.0060 | ±0.0001 |

## Limits

As a test, six supercells were drawn from the harmonic phonons' own distribution of displacements, with zero-point motion. This is the rms force that the harmonic constants miss in them, as a share of the whole, at the first of 100, 300 and 600 K where it passes 40%. The test's supercell is smaller than the phonons', and has harmonic constants of its own. A large share need not shift an element's mean frequency much.

| T (K) | All atoms of S1 | O | F | Mn | Sn |
| --- | --- | --- | --- | --- | --- |
| 300 | 57% | 71% | 45% | 39% | 35% |

The bars cover the sampling alone. Incoherent scattering, absorption, scattering by several phonons and the modes' widths are left out, as is which Q and E an instrument can reach. With the force constants interpolated between the supercell's own wave vectors, S1 has imaginary modes down to 0.52i THz, which are left out of any sum that meets them. At q = (0, 0, 1/2) in the conventional cell's reciprocal axes, interpolation gives 0.52i THz, and a supercell that holds that wave vector gives 0.50i THz. So the structure may distort when cold, and values that hang on the lowest modes are unsure. In S1 57% of the rms force at 300 K isn't harmonic, so its values at that temperature and above are rough. No separate long-range electric term is added to the phonons, so the splitting of longitudinal from transverse optical modes is missing at Γ and rough near it. The potential has no spins, and magnetic scattering is left out.
